# The electronic properties of each polymorph of Cs3ReS3F

The nominal charges in Cs3ReS3F are Cs +1, Re +4, S -2 and F -1. A search with a learned interatomic potential found its low states, of which a few were chosen to stand for the rest. The states were relaxed in DFT (VASP 6.6.1, r²SCAN+rVV10, PAW, a cutoff of 600 eV, no spin-orbit coupling and no U), keeping their symmetry. They were picked by the potential's energies, as the lowest states of the close polymorphs and of some unlike ones, so some low states are left out. The relaxations used a coarser k-mesh than the final energies and bands. Spins started parallel, so other magnetic orders weren't tried here. A structure is given by its space group, its conventional cell in Å and degrees, and one atom of each site, with its Wyckoff position and fractional coordinates. Wave vectors and meshes refer to the primitive cell that was calculated, which isn't always the one printed. An atom's neighbours are those within 1.2 times the distance of its nearest, with each distance scaled by the two atoms' covalent radii, and any within the sum of those radii.

The states, with their space group (at a looser tolerance than in the listed structures), their energy in meV per atom above the lowest in DFT and in the learned potential, their volume in Å³/atom, and their r²SCAN+rVV10 gap in eV:
S3 (an ordered state), Cm: 0.0, +3.3, 30.09, 1.26 (2.72 in the hybrid)
S1 (an ordered state), Cmc21: +0.5, 0.0, 31.02, 1.46 (2.93 in the hybrid)
S6 (an ordered state), Cm: +1.2, +4.0, 30.10, 1.24 (2.69 in the hybrid)
S8 (an ordered state), Cmc21: +1.9, +4.9, 29.99, 1.20 (2.66 in the hybrid)
S7 (an ordered state), Imm2: +2.2, +4.5, 30.06, 1.25 (2.71 in the hybrid)
S2 (an ordered state), Cm: +3.7, +3.1, 31.10, 1.41 (2.88 in the hybrid)
S4 (an ordered state), Pmn21: +4.7, +3.5, 31.22, 1.37 (2.83 in the hybrid)
S5 (an ordered state), P21/m: +4.9, +4.0, 32.03, 1.53 (3.01 in the hybrid)
S9 (an ordered state), Cm: +5.1, +5.1, 31.22, 1.53 (3.00 in the hybrid)
S27 (an ordered state), C2/m: +9.2, +10.2, 32.28, 1.07 (2.45 in the hybrid)
S16 (an ordered state), P-62c: +9.4, +7.8, 32.78, 1.52 (3.00 in the hybrid)
S13 (an ordered state), Pm: +11.2, +7.1, 32.85, 1.39 (2.86 in the hybrid)
S117 (an ordered state), C2: +16.7, +19.6, 31.47, 1.11 (2.50 in the hybrid)
The hybrid's share of exact exchange is 1/ε∞. For S1, S13, S27, S117, S9, S2, S4, S5, S16, S6, S7 and S8 it was taken from another low structure's ε∞. Any other ordering takes its framework's.

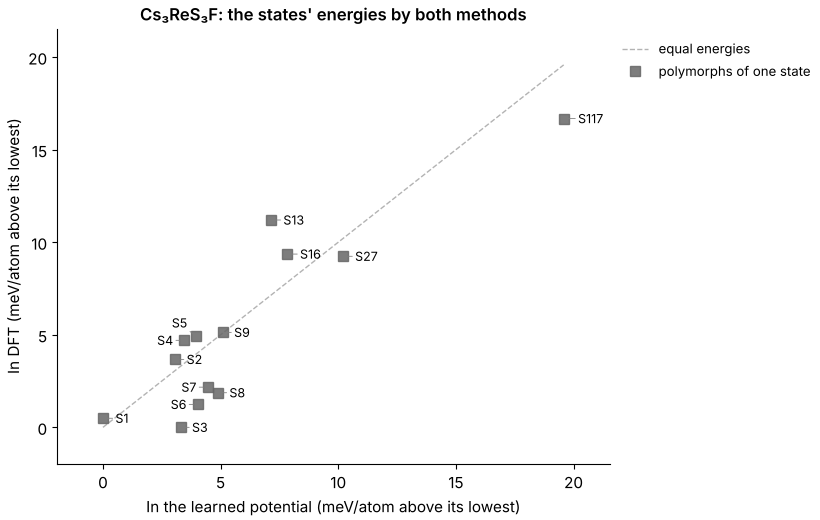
The static energies of the 13 states relaxed in r²SCAN+rVV10 against the learned potential's, by polymorph. DFT puts S3 lowest, and the potential's lowest of these, S1, 0.5 meV/atom above it. After a common shift the two differ by 2.2 meV/atom, as a root mean square.

## Each polymorph's properties

The polymorphs' properties are for static structures, with no thermal expansion and no shift of the gap by vibrations.

Polymorph S3, which is taken as one ordered structure:
volume: 30.09 Å³/atom
r²SCAN+rVV10 gap: 1.256 eV
r²SCAN+rVV10 direct gap: 1.453 eV
gap in the hybrid: 2.718 eV
mean inverse hole mass: 0.31 per electron mass
mean inverse electron mass: 0.98 per electron mass
framework's ε∞: 3.88

Polymorph S1, which is taken as one ordered structure:
volume: 31.02 Å³/atom
r²SCAN+rVV10 gap: 1.461 eV
r²SCAN+rVV10 direct gap: 1.583 eV
gap in the hybrid: 2.933 eV
mean inverse hole mass: 0.09 per electron mass
mean inverse electron mass: 0.60 per electron mass

Polymorph S6, which is taken as one ordered structure:
volume: 30.10 Å³/atom
r²SCAN+rVV10 gap: 1.236 eV
r²SCAN+rVV10 direct gap: 1.462 eV
gap in the hybrid: 2.694 eV
mean inverse hole mass: 0.28 per electron mass
mean inverse electron mass: 0.99 per electron mass

Polymorph S8, which is taken as one ordered structure:
volume: 29.99 Å³/atom
r²SCAN+rVV10 gap: 1.201 eV
r²SCAN+rVV10 direct gap: 1.399 eV
gap in the hybrid: 2.656 eV
mean inverse hole mass: 0.24 per electron mass
mean inverse electron mass: 0.96 per electron mass

Polymorph S7, which is taken as one ordered structure:
volume: 30.06 Å³/atom
r²SCAN+rVV10 gap: 1.250 eV
r²SCAN+rVV10 direct gap: 1.524 eV
gap in the hybrid: 2.713 eV
mean inverse hole mass: 0.55 per electron mass
mean inverse electron mass: 0.98 per electron mass

Polymorph S2, which is taken as one ordered structure:
volume: 31.10 Å³/atom
r²SCAN+rVV10 gap: 1.414 eV
r²SCAN+rVV10 direct gap: 1.576 eV
gap in the hybrid: 2.883 eV
mean inverse hole mass: 0.20 per electron mass
mean inverse electron mass: 0.61 per electron mass

Polymorph S4, which is taken as one ordered structure:
volume: 31.22 Å³/atom
r²SCAN+rVV10 gap: 1.367 eV
r²SCAN+rVV10 direct gap: 1.493 eV
gap in the hybrid: 2.829 eV
mean inverse hole mass: 0.25 per electron mass
mean inverse electron mass: 0.67 per electron mass

Polymorph S5, which is taken as one ordered structure:
volume: 32.03 Å³/atom
r²SCAN+rVV10 gap: 1.526 eV
r²SCAN+rVV10 direct gap: 1.630 eV
gap in the hybrid: 3.009 eV
mean inverse hole mass: 0.27 per electron mass
mean inverse electron mass: 0.37 per electron mass

Polymorph S9, which is taken as one ordered structure:
volume: 31.22 Å³/atom
r²SCAN+rVV10 gap: 1.528 eV
r²SCAN+rVV10 direct gap: 1.657 eV
gap in the hybrid: 3.004 eV
mean inverse hole mass: 0.44 per electron mass
mean inverse electron mass: 0.56 per electron mass

Polymorph S27, which is taken as one ordered structure:
volume: 32.28 Å³/atom
r²SCAN+rVV10 gap: 1.068 eV
r²SCAN+rVV10 direct gap: 1.207 eV
gap in the hybrid: 2.452 eV
mean inverse hole mass: 0.34 per electron mass
mean inverse electron mass: 0.45 per electron mass

Polymorph S16, which is taken as one ordered structure:
volume: 32.78 Å³/atom
r²SCAN+rVV10 gap: 1.524 eV
r²SCAN+rVV10 direct gap: 1.524 eV
gap in the hybrid: 2.999 eV
mean inverse hole mass: 0.28 per electron mass
mean inverse electron mass: 0.67 per electron mass

Polymorph S13, which is taken as one ordered structure:
volume: 32.85 Å³/atom
r²SCAN+rVV10 gap: 1.390 eV
r²SCAN+rVV10 direct gap: 1.457 eV
gap in the hybrid: 2.863 eV
mean inverse hole mass: 0.15 per electron mass
mean inverse electron mass: 0.32 per electron mass

Polymorph S117, which is taken as one ordered structure:
volume: 31.47 Å³/atom
r²SCAN+rVV10 gap: 1.108 eV
r²SCAN+rVV10 direct gap: 1.242 eV
gap in the hybrid: 2.500 eV
mean inverse hole mass: 0.66 per electron mass
mean inverse electron mass: 0.54 per electron mass

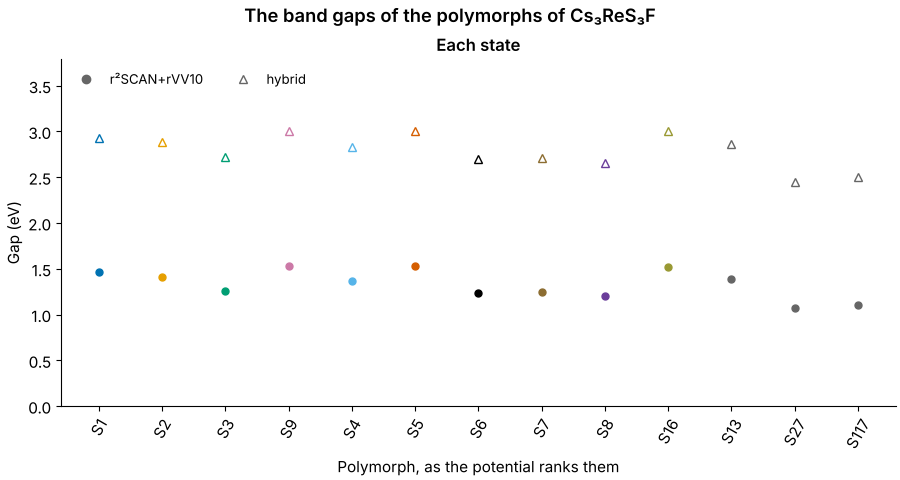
The gaps of each polymorph's states that have DFT, with the hybrid's as triangles; in r²SCAN+rVV10 S1 has 1.46 eV.

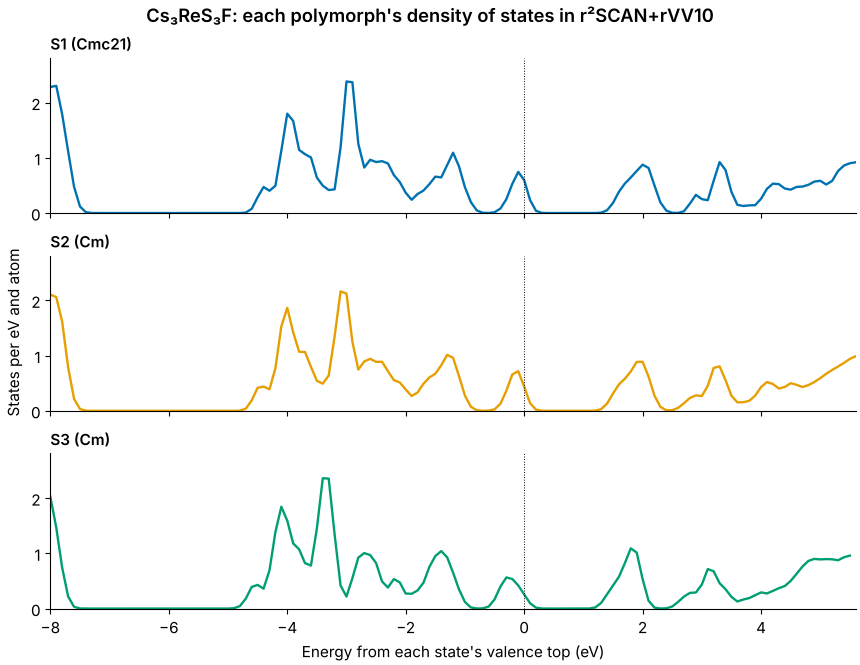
The density of states of S1, S2 and S3, the lowest 3 polymorphs in the potential at 300 K that have DFT. Each state's valence top is put at 0, and each is smeared by 0.1 eV.
